# Raman spectrum: Ca2Sn5I2O6, polymorph S1

The nominal charges in Ca2Sn5I2O6 are Ca +2, Sn +2, I -1 and O -2.

## The Raman tensors

A vibration scatters light if it changes the polarisability. The modes are from r²SCAN+rVV10. Third-order perturbation theory in r²SCAN, in our DFT code, gives how a shift of each atom changes the cell's polarisability. It also gives an estimate of its own error.

It returned these slopes of the polarisability in Å², for a shift of each atom along each axis, and 0.265 Å² as its estimate of any one's error. They were then made to sum to zero over the atoms, and averaged over the symmetry.

| Atom | Shift | xx | yy | zz | yz | xz | xy |
| --- | --- | --- | --- | --- | --- | --- | --- |
| O1 | x | -8.4133 | -5.4104 | -4.6516 | -0.5188 | -0.2309 | 0.8122 |
| O1 | y | 14.0658 | 1.5885 | 1.9339 | 1.5411 | 0.0265 | -0.9670 |
| O1 | z | -2.0699 | -0.3514 | 6.2837 | 0.0228 | -2.5771 | 0.5831 |
| O2 | x | 1.3226 | 2.3162 | 3.6846 | -2.2086 | -0.5889 | 3.1859 |
| O2 | y | 1.2753 | 0.6941 | 0.4028 | 0.8251 | -0.7871 | -2.8318 |
| O2 | z | -6.0598 | -0.1057 | -8.1591 | 1.4511 | 3.5852 | 2.0700 |
| O3 | x | -0.5211 | 2.7246 | 3.8206 | 0.0143 | -0.8145 | -0.5953 |
| O3 | y | 0.9614 | -0.0909 | 1.5693 | -2.3332 | -1.7306 | 0.5368 |
| O3 | z | 0.1457 | 2.5740 | 8.3429 | 0.7649 | 0.5404 | 1.1856 |
| O4 | x | -4.3284 | -3.3107 | -7.0373 | -0.1543 | 2.7818 | 0.7470 |
| O4 | y | 1.5704 | -0.5797 | -3.1189 | 0.8688 | 1.3645 | -0.3224 |
| O4 | z | 12.2911 | 5.6702 | 11.0332 | 0.7112 | -3.2369 | 5.2016 |
| O5 | x | -1.3226 | -2.3162 | -3.6846 | 2.2086 | 0.5889 | -3.1859 |
| O5 | y | -1.2753 | -0.6941 | -0.4028 | -0.8251 | 0.7871 | 2.8318 |
| O5 | z | 6.0598 | 0.1057 | 8.1591 | -1.4511 | -3.5852 | -2.0700 |
| O6 | x | 0.5211 | -2.7246 | -3.8206 | -0.0143 | 0.8145 | 0.5953 |
| O6 | y | -0.9614 | 0.0909 | -1.5693 | 2.3332 | 1.7306 | -0.5368 |
| O6 | z | -0.1457 | -2.5740 | -8.3429 | -0.7649 | -0.5404 | -1.1856 |
| O7 | x | 4.3284 | 3.3107 | 7.0373 | 0.1543 | -2.7818 | -0.7470 |
| O7 | y | -1.5704 | 0.5797 | 3.1189 | -0.8688 | -1.3645 | 0.3224 |
| O7 | z | -12.2911 | -5.6702 | -11.0332 | -0.7112 | 3.2369 | -5.2016 |
| O8 | x | 1.8769 | -3.0895 | 0.2527 | -0.9118 | 4.3267 | 0.0986 |
| O8 | y | -14.2589 | 3.9627 | 2.1714 | 1.4735 | 1.3535 | 2.8981 |
| O8 | z | 1.2735 | 0.7347 | 1.6748 | -2.4610 | -0.9067 | -0.2912 |
| O9 | x | -17.2268 | -8.7965 | -5.4545 | 0.4124 | 1.9999 | 0.3211 |
| O9 | y | -24.4997 | -10.6718 | -11.2682 | -0.4621 | 3.3852 | 2.9447 |
| O9 | z | 0.6905 | -0.4783 | -3.0930 | 0.5164 | -0.6851 | -1.8303 |
| O10 | x | 8.4133 | 5.4104 | 4.6516 | 0.5188 | 0.2309 | -0.8122 |
| O10 | y | -14.0658 | -1.5885 | -1.9339 | -1.5411 | -0.0265 | 0.9670 |
| O10 | z | 2.0699 | 0.3514 | -6.2837 | -0.0228 | 2.5771 | -0.5831 |
| O11 | x | -1.8769 | 3.0895 | -0.2527 | 0.9118 | -4.3267 | -0.0986 |
| O11 | y | 14.2589 | -3.9627 | -2.1714 | -1.4735 | -1.3535 | -2.8981 |
| O11 | z | -1.2735 | -0.7347 | -1.6748 | 2.4610 | 0.9067 | 0.2912 |
| O12 | x | 17.2268 | 8.7965 | 5.4545 | -0.4124 | -1.9999 | -0.3211 |
| O12 | y | 24.4997 | 10.6718 | 11.2682 | 0.4621 | -3.3852 | -2.9447 |
| O12 | z | -0.6905 | 0.4783 | 3.0930 | -0.5164 | 0.6851 | 1.8303 |
| Ca1 | x | -4.9609 | -2.0981 | -4.3776 | -0.7330 | 2.9855 | 1.8842 |
| Ca1 | y | -3.5398 | -1.2629 | -1.8008 | -0.9288 | 0.0689 | 0.1741 |
| Ca1 | z | -5.0631 | 0.9015 | -6.1185 | -1.4955 | 3.7710 | 0.2040 |
| Ca2 | x | 0.0000 | 0.0000 | 0.0000 | 0.0000 | 0.0000 | 0.0000 |
| Ca2 | y | 0.0000 | 0.0000 | 0.0000 | 0.0000 | 0.0000 | 0.0000 |
| Ca2 | z | 0.0000 | 0.0000 | 0.0000 | 0.0000 | 0.0000 | 0.0000 |
| Ca3 | x | 4.9609 | 2.0981 | 4.3776 | 0.7330 | -2.9855 | -1.8842 |
| Ca3 | y | 3.5398 | 1.2629 | 1.8008 | 0.9288 | -0.0689 | -0.1741 |
| Ca3 | z | 5.0631 | -0.9015 | 6.1185 | 1.4955 | -3.7710 | -0.2040 |
| Ca4 | x | 0.0000 | 0.0000 | 0.0000 | 0.0000 | 0.0000 | 0.0000 |
| Ca4 | y | 0.0000 | 0.0000 | 0.0000 | 0.0000 | 0.0000 | 0.0000 |
| Ca4 | z | 0.0000 | 0.0000 | 0.0000 | 0.0000 | 0.0000 | 0.0000 |
| Sn1 | x | -3.1167 | 9.3662 | 10.6128 | -3.8059 | -2.8444 | -8.2729 |
| Sn1 | y | -34.2629 | -12.3666 | -5.8459 | -1.6293 | -5.9406 | -8.2062 |
| Sn1 | z | -17.1552 | -7.3792 | -21.3370 | -1.7863 | 0.0071 | -7.5226 |
| Sn2 | x | 2.1576 | -4.0357 | 3.8844 | 2.5858 | -1.3621 | -6.6075 |
| Sn2 | y | -4.3300 | -10.9060 | -2.4453 | 0.5700 | 0.0439 | -0.1366 |
| Sn2 | z | 8.3419 | 2.6631 | 9.1189 | 1.3542 | -2.5170 | -4.7149 |
| Sn3 | x | 2.4264 | 5.9235 | 9.8295 | 2.0219 | -3.0070 | 3.7719 |
| Sn3 | y | 12.4348 | 21.0034 | -3.0645 | -2.4210 | 3.7915 | -0.4186 |
| Sn3 | z | -10.5119 | -2.5859 | -24.2243 | 2.0486 | 5.4711 | 1.8115 |
| Sn4 | x | 14.6865 | 16.0606 | 9.3635 | -4.3747 | 7.5392 | 7.3363 |
| Sn4 | y | 14.7271 | 29.3412 | 14.6812 | 0.7332 | -6.6777 | -4.2881 |
| Sn4 | z | 9.2501 | 2.5596 | 39.8906 | 9.1116 | -0.8178 | -2.3978 |
| Sn5 | x | -4.7744 | 3.7776 | -2.6035 | -0.0012 | 11.3784 | -2.1299 |
| Sn5 | y | 2.9747 | -11.5431 | 4.9729 | -1.3926 | 2.9984 | 3.4352 |
| Sn5 | z | 14.8958 | 7.1688 | 24.1491 | -1.6677 | -5.5495 | 2.7703 |
| Sn6 | x | -2.4264 | -5.9235 | -9.8295 | -2.0219 | 3.0070 | -3.7719 |
| Sn6 | y | -12.4348 | -21.0034 | 3.0645 | 2.4210 | -3.7915 | 0.4186 |
| Sn6 | z | 10.5119 | 2.5859 | 24.2243 | -2.0486 | -5.4711 | -1.8115 |
| Sn7 | x | -14.6865 | -16.0606 | -9.3635 | 4.3747 | -7.5392 | -7.3363 |
| Sn7 | y | -14.7271 | -29.3412 | -14.6812 | -0.7332 | 6.6777 | 4.2881 |
| Sn7 | z | -9.2501 | -2.5596 | -39.8906 | -9.1116 | 0.8178 | 2.3978 |
| Sn8 | x | 3.1167 | -9.3662 | -10.6128 | 3.8059 | 2.8444 | 8.2729 |
| Sn8 | y | 34.2629 | 12.3666 | 5.8459 | 1.6293 | 5.9406 | 8.2062 |
| Sn8 | z | 17.1552 | 7.3792 | 21.3370 | 1.7863 | -0.0071 | 7.5226 |
| Sn9 | x | 4.7744 | -3.7776 | 2.6035 | 0.0012 | -11.3784 | 2.1299 |
| Sn9 | y | -2.9747 | 11.5431 | -4.9729 | 1.3926 | -2.9984 | -3.4352 |
| Sn9 | z | -14.8958 | -7.1688 | -24.1491 | 1.6677 | 5.5495 | -2.7703 |
| Sn10 | x | -2.1576 | 4.0357 | -3.8844 | -2.5858 | 1.3621 | 6.6075 |
| Sn10 | y | 4.3300 | 10.9060 | 2.4453 | -0.5700 | -0.0439 | 0.1366 |
| Sn10 | z | -8.3419 | -2.6631 | -9.1189 | -1.3542 | 2.5170 | 4.7149 |
| I1 | x | -0.0518 | -1.3804 | -0.4187 | 0.0759 | -6.2039 | 0.6254 |
| I1 | y | 0.0251 | 1.9851 | 1.6450 | -7.5751 | 1.0983 | -2.4087 |
| I1 | z | -10.6072 | -7.5648 | -31.9387 | -2.4634 | 0.9466 | -0.4266 |
| I2 | x | 14.5429 | 6.3831 | 6.6674 | -0.3249 | 0.2131 | 4.5893 |
| I2 | y | 12.5228 | -19.5168 | -7.4850 | 2.9287 | -0.3914 | 3.3314 |
| I2 | z | -1.3639 | 4.6522 | -1.8559 | -3.0222 | 7.1827 | 0.4333 |
| I3 | x | -14.5429 | -6.3831 | -6.6674 | 0.3249 | -0.2131 | -4.5893 |
| I3 | y | -12.5228 | 19.5168 | 7.4850 | -2.9287 | 0.3914 | -3.3314 |
| I3 | z | 1.3639 | -4.6522 | 1.8559 | 3.0222 | -7.1827 | -0.4333 |
| I4 | x | 0.0518 | 1.3804 | 0.4187 | -0.0759 | 6.2039 | -0.6254 |
| I4 | y | -0.0251 | -1.9851 | -1.6450 | 7.5751 | -1.0983 | 2.4087 |
| I4 | z | 10.6072 | 7.5648 | 31.9387 | 2.4634 | -0.9466 | 0.4266 |

Summing over the atoms with a mode's eigenvector, over the roots of the masses, gives its Raman tensor, in Å²/√amu. A degenerate mode has one for each partner.

| cm⁻¹ | Symmetry | xx | yy | zz | yz | xz | xy |
| --- | --- | --- | --- | --- | --- | --- | --- |
| 19.4 | Ag | -0.434 | -0.128 | -0.934 | 0.078 | 0.701 | -0.122 |
| 41.7 | Ag | 0.459 | -0.367 | 0.871 | 0.100 | 0.497 | 0.061 |
| 42.3 | Ag | -0.578 | -0.085 | 1.050 | 0.446 | -0.235 | -0.393 |
| 54.9 | Ag | -0.001 | -0.322 | -0.170 | 0.461 | 0.037 | -0.178 |
| 57.2 | Ag | 0.907 | -0.139 | -0.158 | -0.276 | 0.825 | 0.795 |
| 59.7 | Ag | -1.777 | -0.246 | -0.976 | -0.127 | -0.293 | -0.462 |
| 63.1 | Ag | 1.198 | -0.460 | -0.096 | -0.005 | -0.655 | 0.400 |
| 78.7 | Ag | 2.243 | -0.105 | -0.964 | 0.264 | 0.796 | 1.305 |
| 81.0 | Ag | -0.976 | 0.309 | 0.857 | -0.239 | -0.656 | -0.117 |
| 86.1 | Ag | 0.512 | -2.825 | -0.332 | 0.717 | -0.497 | -0.542 |
| 98.1 | Ag | 0.456 | 0.077 | 0.483 | 0.693 | -0.545 | -0.133 |
| 98.9 | Ag | -0.329 | 0.054 | 0.913 | 0.271 | 0.297 | -0.503 |
| 100.6 | Ag | 0.160 | -0.521 | 1.498 | 0.924 | -0.448 | 0.454 |
| 107.1 | Ag | 1.392 | 0.243 | 0.217 | -0.223 | 0.002 | 0.573 |
| 110.1 | Ag | -1.807 | 1.451 | 0.904 | -0.174 | 0.045 | -0.591 |
| 113.8 | Ag | -1.889 | -1.235 | -4.783 | -0.135 | 0.257 | -0.154 |
| 120.9 | Ag | 1.854 | 0.458 | 3.824 | 1.109 | 0.292 | 0.236 |
| 128.4 | Ag | 0.102 | -1.973 | 0.287 | -0.397 | 0.903 | 0.096 |
| 136.8 | Ag | 1.855 | -1.588 | 0.843 | -0.018 | -0.702 | 0.601 |
| 155.9 | Ag | -0.802 | -0.756 | -0.678 | 0.206 | -0.753 | -0.542 |
| 170.0 | Ag | 3.074 | 2.161 | 1.018 | -0.056 | 0.163 | 0.340 |
| 187.5 | Ag | -1.284 | 0.090 | 1.599 | -0.309 | -0.649 | -0.398 |
| 202.0 | Ag | -2.689 | -2.310 | -1.868 | -0.090 | 0.270 | -0.182 |
| 217.2 | Ag | -0.137 | 0.920 | -1.660 | -0.400 | 1.184 | 0.207 |
| 236.2 | Ag | 0.241 | -0.803 | -1.704 | 0.382 | 0.306 | 0.005 |
| 266.0 | Ag | -1.504 | -0.268 | -2.031 | -0.101 | 0.751 | 0.614 |
| 274.2 | Ag | -1.197 | -0.993 | -2.720 | -0.106 | 0.245 | -0.241 |
| 311.9 | Ag | 1.127 | 0.450 | 0.830 | -0.180 | -0.256 | 0.559 |
| 322.7 | Ag | -3.946 | 1.417 | 0.274 | 0.046 | -0.299 | 1.464 |
| 355.4 | Ag | 1.926 | 0.371 | 0.838 | -0.493 | -0.777 | -0.158 |
| 359.1 | Ag | -3.543 | -1.158 | 0.344 | 0.579 | 0.062 | -0.036 |
| 370.7 | Ag | 3.902 | 1.269 | 0.268 | -0.563 | -0.894 | -0.493 |
| 380.6 | Ag | -1.417 | 1.588 | 0.760 | 0.409 | 0.849 | 1.045 |
| 401.2 | Ag | 2.665 | 0.599 | -0.242 | 0.122 | -0.262 | 0.391 |
| 433.2 | Ag | 0.269 | -1.380 | -0.430 | -0.247 | 0.966 | 0.475 |
| 450.0 | Ag | 0.820 | 0.077 | -1.125 | 0.553 | -0.546 | -0.976 |
| 476.2 | Ag | 4.494 | 2.591 | 4.201 | 0.469 | -0.083 | -0.668 |
| 499.9 | Ag | -7.185 | -4.456 | -3.422 | -0.315 | 1.352 | 1.009 |
| 528.7 | Ag | -4.205 | -0.980 | -3.701 | 0.095 | 1.546 | 0.468 |
| 560.1 | Ag | 0.140 | -0.551 | -2.426 | 1.038 | 0.445 | 0.335 |
| 569.7 | Ag | 5.259 | 2.686 | 0.422 | 0.062 | 0.733 | -0.511 |
| 701.8 | Ag | -5.230 | -2.774 | -5.862 | 0.015 | 1.444 | -1.844 |

## The lines of a powder

A powder sees only a tensor's mean a and its anisotropy γ, summed in squares over any partners. The activity, here for each primitive cell, is 45a² + 7γ², and the depolarisation ratio is 3γ²/(45a² + 4γ²), which is 0.75 unless the mode keeps the whole symmetry. For the strongest line, at 19 cm⁻¹ (Ag), a² = 0.2487 and γ² = 2.0325 Å⁴/amu, so 45a² + 7γ² = 25.42. A line's area is the activity times (ν₀ − ν)⁴ (n + 1)/ν, where ν₀ is the laser's 18,797 cm⁻¹ and n is the mode's occupation, here 10.279 at 300 K. As the share of the light that is sent straight back, this line's is 1531 × 10⁻⁹ per cm and steradian.

| cm⁻¹ | Symmetry | a² | γ² | Activity (Å⁴/amu) | Depolarisation | Area (strongest = 100) | Kinetic energy and motion |
| --- | --- | --- | --- | --- | --- | --- | --- |
| 19.4 | Ag | 0.249 | 2.03 | 25.4 | 0.32 | 100.0 | Sn 50%, I 44% |
| 41.7 | Ag | 0.103 | 1.97 | 18.5 | 0.47 | 16.4 | Sn 53%, I 41% |
| 42.3 | Ag | 0.0166 | 3.32 | 24.0 | 0.71 | 20.8 | I 63%, Sn 35% |
| 54.9 | Ag | 0.0270 | 0.815 | 6.92 | 0.55 | 3.6 | I 74%, Sn 24% |
| 57.2 | Ag | 0.0413 | 5.28 | 38.8 | 0.69 | 19.0 | Sn 80% |
| 59.7 | Ag | 0.999 | 2.71 | 63.9 | 0.15 | 28.7 | I 85% |
| 63.1 | Ag | 0.0458 | 4.04 | 30.4 | 0.67 | 12.3 | Sn 71%, I 21% |
| 78.7 | Ag | 0.153 | 15.5 | 115 | 0.67 | 31.1 | Sn 82% |
| 81.0 | Ag | 0.0040 | 4.16 | 29.3 | 0.74 | 7.5 | Sn 88% |
| 86.1 | Ag | 0.778 | 12.2 | 120 | 0.44 | 27.5 | I 74%, Sn 24% |
| 98.1 | Ag | 0.115 | 2.54 | 23.0 | 0.50 | 4.1 | I 48%, Sn 45% |
| 98.9 | Ag | 0.0452 | 2.46 | 19.2 | 0.62 | 3.4 | Sn 70%, I 19% |
| 100.6 | Ag | 0.144 | 6.94 | 55.1 | 0.61 | 9.5 | Sn 49%, I 44% |
| 107.1 | Ag | 0.381 | 2.48 | 34.5 | 0.28 | 5.3 | Sn 82% |
| 110.1 | Ag | 0.0333 | 10.3 | 73.4 | 0.72 | 10.8 | Sn 84% |
| 113.8 | Ag | 6.95 | 11.0 | 390 | 0.09 | 53.9 | Sn 63%, I 26% |
| 120.9 | Ag | 4.18 | 12.7 | 277 | 0.16 | 34.4 | Sn 75%, I 18% |
| 128.4 | Ag | 0.279 | 7.67 | 66.3 | 0.53 | 7.4 | Sn 80%, O 16% |
| 136.8 | Ag | 0.137 | 12.0 | 89.8 | 0.66 | 9.0 | Sn 83% |
| 155.9 | Ag | 0.556 | 2.72 | 44.1 | 0.23 | 3.5 | Sn 70% |
| 170.0 | Ag | 4.34 | 3.62 | 221 | 0.05 | 15.2 | Sn 74% |
| 187.5 | Ag | 0.0182 | 8.26 | 58.7 | 0.73 | 3.4 | O 62%, Sn 21%, Ca 17% |
| 202.0 | Ag | 5.24 | 0.849 | 242 | 0.01 | 12.5 | Ca 45%, O 36%, Sn 18% |
| 217.2 | Ag | 0.0856 | 9.86 | 72.9 | 0.68 | 3.4 | Ca 70%, Sn 24% |
| 236.2 | Ag | 0.570 | 3.56 | 50.6 | 0.27 | 2.0 | O 48%, Ca 36%, Sn 16% |
| 266.0 | Ag | 1.61 | 5.31 | 109 | 0.17 | 3.7 | Ca 58%, Sn 22%, O 19% |
| 274.2 | Ag | 2.68 | 3.06 | 142 | 0.07 | 4.5 | O 93% |
| 311.9 | Ag | 0.644 | 1.57 | 40.0 | 0.13 | 1.0 | O 91% |
| 322.7 | Ag | 0.565 | 30.6 | 240 | 0.62 | 6.0 | O 91%; stretches Sn–O |
| 355.4 | Ag | 1.09 | 4.52 | 80.8 | 0.20 | 1.7 | O 86% |
| 359.1 | Ag | 2.11 | 12.5 | 183 | 0.26 | 3.9 | O 93%; stretches Sn–O |
| 370.7 | Ag | 3.29 | 14.6 | 250 | 0.21 | 5.1 | O 94% |
| 380.6 | Ag | 0.0962 | 13.2 | 96.5 | 0.69 | 1.9 | O 90%; stretches Sn–O |
| 401.2 | Ag | 1.01 | 7.42 | 97.6 | 0.30 | 1.8 | O 94%; stretches Sn–O |
| 433.2 | Ag | 0.264 | 5.72 | 51.9 | 0.49 | 0.8 | O 93%; stretches Sn–O |
| 450.0 | Ag | 0.0058 | 7.56 | 53.2 | 0.74 | 0.8 | O 91%; stretches Sn–O |
| 476.2 | Ag | 14.1 | 5.17 | 673 | 0.02 | 9.6 | O 90%; stretches Sn–O |
| 499.9 | Ag | 25.2 | 20.2 | 1276 | 0.05 | 17.1 | O 95%; stretches Sn–O |
| 528.7 | Ag | 8.77 | 16.9 | 513 | 0.11 | 6.4 | O 95%; stretches Sn–O |
| 560.1 | Ag | 0.894 | 9.45 | 106 | 0.36 | 1.2 | O 94%; stretches Sn–O |
| 569.7 | Ag | 7.78 | 20.0 | 490 | 0.14 | 5.5 | O 96%; stretches Sn–O |
| 701.8 | Ag | 21.4 | 24.4 | 1132 | 0.07 | 9.7 | O 95%; stretches Sn–O |

The Raman tensors are static ones, which hold for a laser well below the crystal's electronic transitions. On its k-mesh, r²SCAN+rVV10 gives a gap of 1.95 eV and a smallest direct gap of 1.96 eV. The r²SCAN run for the field gives a gap of 1.98 eV on its own mesh. The laser's 2.33 eV is above every gap calculated here, so the crystal is likely to absorb the light and scatter it resonantly.

These gaps are only a guide to where absorption starts, since semilocal functionals tend to make gaps too small, a k-mesh can miss the band edges, and excitons are left out. The modes' frequencies and symmetries don't depend on the laser, but the strengths are those of scattering far from resonance, and a spectrum measured with this laser may have different ones.

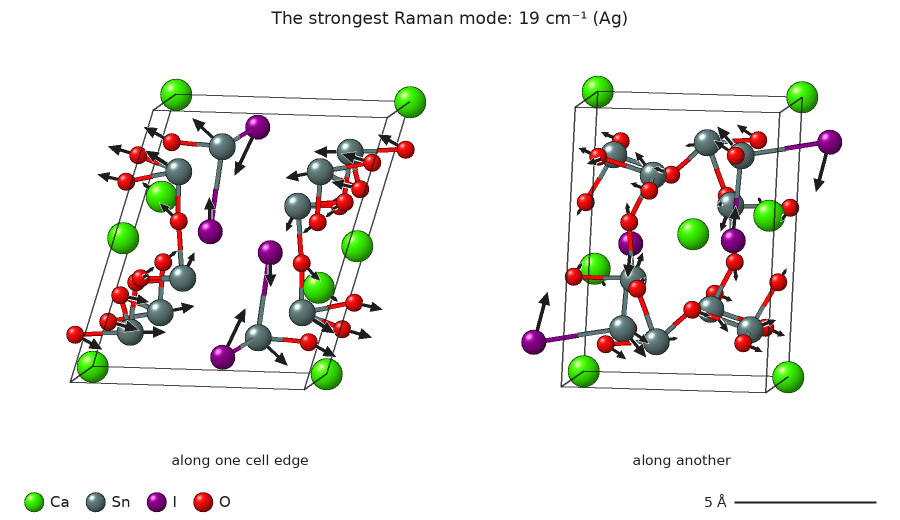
The strongest Raman mode of polymorph S1 of Ca2Sn5I2O6, at 19 cm⁻¹ (Ag). Its kinetic energy and motion: Sn 50%, I 44%. The arrows give the atoms' displacements, much enlarged and seen along two edges of the cell. Those under 15% of the largest are left out.

With each line a Lorentzian of 6 cm⁻¹, an assumed width, the spectrum's peaks are as follows, in % of the tallest.

| cm⁻¹ | Height |
| --- | --- |
| 19 | 100.0 |
| 42 | 40.7 |
| 59 | 49.4 |
| 79 | 42.8 |
| 86 | 36.8 |
| 100 | 22.4 |
| 114 | 65.8 |
| 121 | 45.6 |
| 136 | 12.8 |
| 156 | 5.4 |
| 170 | 16.1 |
| 188 | 4.8 |
| 202 | 13.1 |
| 217 | 4.2 |
| 236 | 2.5 |
| 266 | 4.4 |
| 274 | 5.1 |
| 312 | 1.7 |
| 323 | 6.2 |
| 359 | 5.0 |
| 371 | 5.6 |
| 380 | 2.5 |
| 401 | 2.0 |
| 433 | 1.0 |
| 450 | 1.1 |
| 476 | 9.9 |
| 500 | 17.1 |
| 529 | 6.6 |
| 560 | 1.8 |
| 570 | 5.7 |
| 702 | 9.6 |

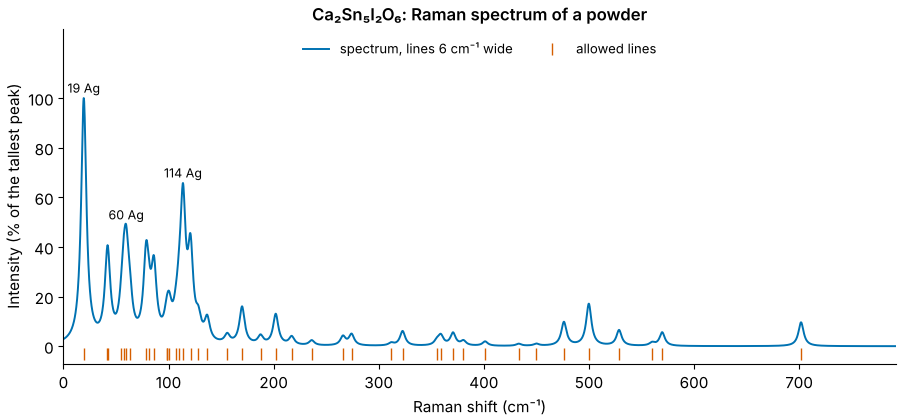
The Stokes Raman spectrum of a powder of polymorph S1 of Ca2Sn5I2O6, for a laser at 532 nm and 300 K, with resonance left out, with an assumed width of 6 cm⁻¹. The ticks mark every real line that symmetry allows.

## Error bars

The program's estimate of 0.265 Å² is 1% of the largest slope, 39.9 Å². An area goes as a slope's square, so the strongest lines' areas are within about 2%, and weak lines' less well.

The error bars are numerical, and rounded up. They leave out the functional's own error, which is usually the larger, and all effects of temperature.

```
Our DFT code, r²SCAN, the Raman tensors by third-order perturbation theory: 30 atoms (P-1 at rest), 3×3×3 k-points, 500 eV, 52 s on one NVIDIA H100 GPU
```

## Limits

The polarisability is the static one. Widths are assumed, and overtones and longitudinal lines are left out.
